# The orderings of Er3Al4O4F13 on framework F3

The nominal charges in Er3Al4O4F13 are Er +3, Al +3, O -2 and F -1. This lists ways in which its elements can be arranged on one framework, each relaxed, atoms and cell together. These energies come from a learned interatomic potential, not from DFT, and are for static structures at zero pressure.

Framework F3 was taken from state S16. In its cell of 48 atoms, O and F share sites, which gives 18156204 arrangements. With the shared sites taken as alike it has space group P1, and 1 symmetry operations map the cell on itself. 1034 distinct ones were relaxed. A lattice cluster expansion proposed most of them, by importance sampling, but every energy is the potential's own. In 321 the atoms left the framework as they relaxed.

The mean cell, in Å and degrees: a 5.129, b 9.999, c 12.305, α 78.6, β 76.8, γ 84.6
Its other atoms, in fractional coordinates:
Er 0.647 0.858 0.896
Er 0.558 0.533 0.238
Er 0.959 0.889 0.505
Er 0.667 0.375 0.895
Er 0.546 0.032 0.267
Er 0.962 0.375 0.499
Al 0.483 0.628 0.518
Al 0.028 0.626 0.702
Al 0.137 0.841 0.161
Al 0.147 0.608 0.987
Al 0.466 0.121 0.535
Al 0.976 0.114 0.722
Al 0.105 0.312 0.147
Al 0.160 0.087 0.987
The shared sites:
1 0.953 0.952 0.034
2 0.954 0.699 0.890
3 0.359 0.981 0.099
4 0.906 0.661 0.099
5 0.312 0.671 0.657
6 0.641 0.553 0.395
7 0.359 0.742 0.986
8 0.821 0.752 0.689
9 0.367 0.538 0.888
10 0.247 0.967 0.577
11 0.181 0.953 0.333
12 0.732 0.534 0.589
13 0.936 0.973 0.800
14 0.856 0.853 0.237
15 0.648 0.779 0.471
16 0.345 0.729 0.204
17 0.192 0.697 0.473
18 0.364 0.234 0.985
19 0.963 0.193 0.902
20 0.915 0.433 0.028
21 0.307 0.470 0.101
22 0.279 0.158 0.673
23 0.647 0.070 0.409
24 0.342 0.233 0.211
25 0.790 0.258 0.710
26 0.393 0.021 0.887
27 0.251 0.467 0.582
28 0.193 0.461 0.335
29 0.713 0.029 0.612
30 0.929 0.499 0.789
31 0.957 0.165 0.125
32 0.634 0.274 0.499
33 0.841 0.362 0.243
34 0.194 0.200 0.480

Each line gives the elements on the shared sites in that order, the space group before relaxing if it isn't P1, the number of arrangements that symmetry makes the same as this one, the relaxed volume in Å³/atom, and the energy in meV per atom above the lowest state of Er3Al4O4F13 that the search found. These are the 100 lowest of the 1034, in no order.

O O O F O F O F F F F F F F F F F O O O F F F F F F F F F F F F F F, ×1, 12.36, +19.1
O O O O F F F F F F F F F F F F F O F O O F F F F F F F F F F O F F, ×1, 12.11, +19.3
O F O O F F F F F F F O F F F F F O O O O F F F F F F F F F F F F F, ×1, 12.17, +21.6
O O O O F F O F F F F F F F F F F F O O F F F F F F F F F F O F F F, ×1, 12.28, +13.1
O O O O O F F F F F F F F F F F F O O O F F F F F F F F F F F F F F, ×1, 12.40, +16.1
F O O O O F O F F F F F F F F F F F O O F F F F F F F F F F O F F F, ×1, 12.22, +20.9
O O O O F F O F F F F F F F F F F O O F O F F F F F F F F F F F F F, ×1, 12.24, +24.2
O O O O F F F F F F F F F F F F F O F O O F F F F O F F F F F F F F, ×1, 12.28, +24.6
O O O F F F F F F F F F F F F F F O O O O F F F F F F F F F O F F F, ×1, 12.21, +22.4
O F F O F F O F F F F F F F F F F O F O O F F F F O F F O F F F F F, ×1, 12.36, +25.1, left the framework
O F O O F F F F O F F F F F F F F O F O O F F F F F F F O F F F F F, ×1, 12.32, +22.2
O O O F O F O F F F F F F F F F F F O O O F F F F F F F F F F F F F, ×1, 12.14, +21.5
O O O O F F F F F F F F F F F F F F O O F F F F F O F F F F O F F F, ×1, 12.34, +23.6
O F O O F F F F F F F F F F F F F O O O O F F F F F F F F F O F F F, ×1, 12.30, +19.1
O F O O F F F F F F F F F F F F F O F O O O F F F F F F O F F F F F, ×1, 11.84, +24.8, left the framework
O O O O F F O F F F F F F F F F F O F O F F F F F F F F F F O F F F, ×1, 12.55, +22.1
O O O O F F F F F F F F F F F F F O O O F F F F F O F F F F F F F F, ×1, 12.28, +24.9
O O O O F F F F F F F F F F F F F F F O O F F F F O F F F F O F F F, ×1, 12.25, +20.4
O O O O F F O F F F F F F F F F F F O O O F F F F F F F F F F F F F, ×1, 12.22, +22.4
O O O O F F O F F F F F F F F F F F O F O F F F F F F F F F O F F F, ×1, 12.19, +23.2
O O F O F F F F F F F F F F F F F O F O O F F F F O F F O F F F F F, ×1, 12.26, +17.0
O O O O F F F F F F F F F F F F F F O O O F F F F F F F F F F F O F, ×1, 12.40, +23.5
O O O F F F O F F F F F F F F F F F O O O F F F F O F F F F F F F F, ×1, 12.11, +25.3
F O O O F F F F F F F F F F F F F O O O O F F F F F F F F F O F F F, ×1, 12.19, +23.2
O O O O F F F F F F F F F F F F F O F O F F F F F O F F F F O F F F, ×1, 12.39, +23.5
O O O O F F O F F F F F F F F F F O O O F F F F F F F F F F F F F F, ×1, 12.32, +17.6
O O F O F F O F F F F F F F F F F O F O O F F F F F F F O F F F F F, ×1, 12.34, +21.4
F O O F F F O F F F F F F F F F F O O O O F F F F F F F F F O F F F, ×1, 12.23, +24.2
O O O O F F O F F F F F F F F F F F F O O F F F F F F F F F O F F F, ×1, 12.30, +19.1
O O O F O F O F F F F F F F F F F F O O F F F F F F F F F F O F F F, ×1, 12.53, +15.8
O O O O F F F F F F F F F F F F F O F O F F F F F O F F O F F F F F, ×1, 12.41, +16.0
O O F O O F F F F F F F F F F F F O O O F F F F F F F F F F O F F F, ×1, 12.63, +13.9
O O F F F F O F F F F F F F F F F O O O O F F F F O F F F F F F F F, ×1, 12.23, +23.4
O O F F O F O F F F F F F F F F F O O O F F F F F F F F F F O F F F, ×1, 12.48, +17.4
O O O O F F O F F F F F F F F F F F F O O F F F F F F F O F F F F F, ×1, 12.30, +20.9
O O O O F F F F F F F F F F F F F O F O F F F F F F F F O F F F O F, ×1, 12.35, +25.4
O O F F O F O F F F F F F F F F F F O O O F F F F F F F F F O F F F, ×1, 12.32, +19.0
O O O O F F F F F F F F F F F F F F F O O F F F F F F F O F F F O F, ×1, 12.32, +22.5
O O O O F F O F F F F F F F F F F O F O F F F F F F F F O F F F F F, ×1, 12.27, +18.8
O O O O F F F F F F F F F F F F F F F O O F F F F O F F O F F F F F, ×1, 12.20, +16.3
O O F O O F F F F F F F F F F F F F O O O F F F F F F F F F O F F F, ×1, 12.43, +20.6
O O F O F F O F F F F F F F F F F O O O O F F F F F F F F F F F F F, ×1, 12.35, +17.8
O O O F F F F F F F F O F F F F F O F O O F F F F F F F O F F F F F, ×1, 11.74, +23.6
O O F O F F O F F F F F F F F F F F O O O F F F F F F F F F O F F F, ×1, 12.35, +13.6
F O F O O F O F F F F F F F F F F O O O F F F F F F F F F F O F F F, ×1, 12.64, +19.9
O O F O O F F F F F F F F F F F F O O O O F F F F F F F F F F F F F, ×1, 12.48, +21.6
O O O O F F F F F F F F F F F F F O F F O F F F F O F F O F F F F F, ×1, 12.24, +18.1
O F O O F F F F F F F O F F F F F O F O O F F F F F F F O F F F F F, ×1, 12.14, +17.2
O F O O F F F F O F F F F F F F F O F O O F F F F F F F F F O F F F, ×1, 12.33, +25.5
O O O F F F O F F F F F F F F F F O F F O F F F F O F F O F F F F F, ×1, 12.37, +21.6
O O O O F F F F F F F F F F F F F O F F O F F F F F F F O F F F O F, ×1, 12.31, +25.0
O O F F O F O F F F F F F F F F F O O O O F F F F F F F F F F F F F, ×1, 12.46, +23.9
O O O O F F O F F F F F F F F F F O F F O F F F F F F F O F F F F F, ×1, 12.36, +19.8
O O F O F F O F F F F F F F F F F O O O F F F F F F F F F F O F F F, ×1, 12.46, +9.9
O O F O F F F F F F F F F F F F F O F O O F F F F F F F O F O F F F, ×1, 12.20, +22.4
O O O F F F O F F F F F F F F F F O O O F F F F F F F F F F O F F F, ×1, 12.35, +17.8
F O O F O F O F F F F F F F F F F F O O O F F F F F F F F F O F F F, ×1, 12.20, +21.6
O O O O O F O F F F F F F F F F F F O O F F F F F F F F F F F F F F, ×1, 12.50, +24.8
F O O O F F O F F F F F F F F F F O O O O F F F F F F F F F F F F F, ×1, 12.20, +23.0
O O O O F F F F F F F F F F F F F O O O F F F F F F F F F F O F F F, ×1, 12.34, +13.6
O O O O F F F F F F F F F F F F F F O O O F F F F F F F F F O F F F, ×1, 12.21, +11.4
O O F F F F O F F F F F F F F F F O O F O F F F F F F F O F O F F F, ×1, 11.90, +21.9
O O F F F F O F F F F F F F F F F O O O O F F F F F F F O F F F F F, ×1, 11.90, +17.7
O O O F O F F F F F F F F F F F F O O O O F F F F F F F F F F F F F, ×1, 12.20, +20.2
O O O F F F O F F F F F F F F F F F O O O F F F F F F F F F O F F F, ×1, 12.15, +9.5
O O O F F F O F F F F F F F F F F O O O O F F F F F F F F F F F F F, ×1, 12.18, +18.4
O O O F O F F F F F F F F F F F F F O O O F F F F F F F F F O F F F, ×1, 12.19, +18.5
O F O O O F F F F F F F F F F F F O O O O F F F F F F F F F F F F F, ×1, 12.24, +24.6
O O O O F F F F F O F F F F F F F O F O O F F F F F F F F F F F F F, ×1, 12.27, +23.2
O O O F F F O F F F F O F F F F F O O O F F F F F F F F F F F F F F, ×1, 11.90, +17.7
O O O O F F F F O F F F F F F F F F F O O F F F F F F F O F F F F F, ×1, 12.26, +25.4
O O O O F F F F F F F F F F F F F O O O O F F F F F F F F F F F F F, ×1, 12.15, +9.5
O O O O O F O F F F F F F F F F F O O F F F F F F F F F F F F F F F, ×1, 12.48, +21.6
O O F O F F F F O F F F F F F F F O O O O F F F F F F F F F F F F F, ×1, 12.32, +25.4
O O O O F F F F F F F F F F F F F O F O O F F F F F F F F F O F F F, ×1, 12.32, +20.2
O O O F O F F F F F F F F F F F F O O O F F F F F F F F F F O F F F, ×1, 12.37, +25.3
F O O F O F O F F F F F F F F F F O O O O F F F F F F F F F F F F F, ×1, 12.41, +23.0
O F O F F F O F F F F F F F F F F F O O O F F F F O F F F F O F F F, ×1, 12.20, +25.2
O O F O O F O F F F F F F F F F F F O O F F F F F F F F F F O F F F, ×1, 12.62, +12.9
O O O F F F O F F F F F F F F F F O F O O F F F F F F F O F F F F F, ×1, 12.23, +20.4
O O O O F F F F F F F F F F F F F O F F O F F F F F F F O F O F F F, ×1, 12.26, +24.1
O O O O F F F F F F F F F F F F F O F O O F F F F F F F O F F F F F, ×1, 12.21, +8.8
O F F O F F O F F F F F F F F F F O O O O F F F F F F F F F O F F F, ×1, 12.56, +22.1
O O O F F F F F F F F F F F F F F O F O O F F F F O F F O F F F F F, ×1, 12.10, +17.8
O O F O F F O F F F F F F F F F F O O O F F F F F O F F F F F F F F, ×1, 12.34, +18.0
O O O O F F F F F F F O F F F F F F F O O F F F F F F F O F F F F F, ×1, 11.73, +24.3
O O O O F F F F O F F F F F F F F F F O O F F F F F F F F F O F F F, ×1, 12.27, +22.0
O O O O F F F F F F F F F F F F F O F O O O F F F F F F F F F F F F, ×1, 12.10, +22.8
O F O O F F F F F F F F F F F F F O F O O F F F F F F F O F F F O F, ×1, 12.21, +24.7
O O F O F F F F F F F F F F F F F O O O O F F F F F F F F F O F F F, ×1, 12.28, +13.0
O O F F F F O F F F F F F F F F F O O O O F F F F F F F F F O F F F, ×1, 12.31, +17.6
O F O O F F F F F F F F F F F F F O F O O F F F F O F F O F F F F F, ×1, 11.89, +20.5, left the framework
O O F O F F F F F F F F F F F O F O F O O F F F F F F F O F F F F F, ×1, 12.33, +24.4
O O O F F F F F F F F F F F F F F F F O O F F F F O F F O F O F F F, ×1, 12.14, +24.8
F O O O F F O F F F F F F F F F F O F O O F F F F F F F O F F F F F, ×1, 12.28, +21.8
O O O O F F F F F F F F F F F F F F F O O F F F F F F F O F O F F F, ×1, 12.24, +18.3
O O O O F F F F F F F F F F F F F O O O F F F F F F F F O F F F F F, ×1, 12.12, +24.8
O O O F F F O F F F F F F F F F F F F O O F F F F F F F O F O F F F, ×1, 12.17, +21.7
F O O F O F O F O F F F F F F F F F O O F F F F F F F F F F O F F F, ×1, 12.37, +23.4
O O F O O F O F F F F F F F F F F O O O F F F F F F F F F F F F F F, ×1, 12.49, +17.5

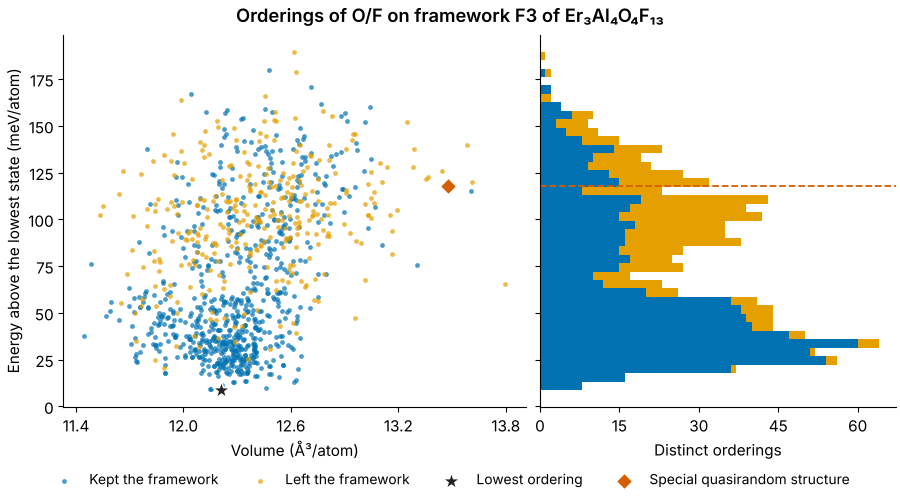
A sample of 1,034 orderings of O/F in the 48-atom cell of framework F3, weighted towards low energies, lies from +8.8 to +189.7 meV/atom once relaxed. The special quasirandom structure lies at +117.9. In 321 the atoms left the framework.
